# Raman spectrum: K3CrB2O6, polymorph S2

The nominal charges in K3CrB2O6 are K +1, Cr +3, B +3 and O -2.

## The Raman tensors

A vibration scatters light if it changes the polarisability. The modes are from r²SCAN+rVV10 with a Hubbard U of 3.67 eV on Cr. Each allowed mode was frozen in, by 0.03 Å for the atom that moves most and in both senses, and ε∞ was calculated for both in HSE06, in our DFT code, on a mesh of 3×3×2 k-points. The slope of the polarisability is V/4π times that of ε∞, and was averaged over the symmetry. This took the place of third-order perturbation theory, which was used only without spin.

The log of the vibrations tells of the spins and the U.

Our DFT code returned these values of ε∞, as xx, yy, zz, yz, xz and xy, with the normal coordinate Q in Å √amu:

| cm⁻¹ | Symmetry | Q | At +Q | At −Q |
| --- | --- | --- | --- | --- |
| 60.3 | A′ | 0.4555 | 2.550579 2.983933 2.644595 0.000000 0.010585 0.000000 | 2.549775 2.979091 2.641199 0.000000 0.010602 0.000000 |
| 69.0 | A″ | 0.4726 | 2.550240 2.981472 2.642901 0.000182 0.010560 0.001669 | 2.550237 2.981470 2.642904 -0.000324 0.010563 -0.000241 |
| 85.2 | A′ | 0.4004 | 2.551500 2.983143 2.643555 0.000000 0.010316 0.000000 | 2.548865 2.979673 2.642024 0.000000 0.010862 0.000000 |
| 97.8 | A″ | 0.3684 | 2.550182 2.981444 2.642859 0.000399 0.010620 0.000743 | 2.550182 2.981441 2.642857 -0.000542 0.010614 0.000684 |
| 104.6 | A″ | 0.3903 | 2.550282 2.981535 2.642967 0.000386 0.010565 -0.000229 | 2.550285 2.981544 2.642970 -0.000528 0.010556 0.001657 |
| 105.1 | A′ | 0.4913 | 2.549594 2.980471 2.645488 0.000000 0.010365 0.000000 | 2.550842 2.982577 2.640280 0.000000 0.010742 0.000000 |
| 111.0 | A″ | 0.4328 | 2.550290 2.981508 2.642946 0.001150 0.010554 0.001319 | 2.550289 2.981506 2.642946 -0.001293 0.010550 0.000108 |
| 128.8 | A″ | 0.3372 | 2.550181 2.981435 2.642821 -0.000005 0.010589 0.001277 | 2.550177 2.981430 2.642819 -0.000138 0.010587 0.000150 |
| 135.1 | A′ | 0.4383 | 2.551662 2.982748 2.642589 0.000000 0.009921 0.000000 | 2.548673 2.980090 2.642999 0.000000 0.011277 0.000000 |
| 144.0 | A″ | 0.4560 | 2.550199 2.981409 2.642858 -0.001105 0.010551 -0.000102 | 2.550200 2.981412 2.642858 0.000962 0.010554 0.001529 |
| 145.2 | A′ | 0.4347 | 2.551690 2.986379 2.646061 0.000000 0.011232 0.000000 | 2.548930 2.977041 2.640007 0.000000 0.009934 0.000000 |
| 147.2 | A″ | 0.4441 | 2.550205 2.981511 2.642883 -0.000985 0.010597 0.000473 | 2.550208 2.981513 2.642885 0.000843 0.010597 0.000954 |
| 153.7 | A′ | 0.4685 | 2.550189 2.988056 2.644198 0.000000 0.013223 0.000000 | 2.550248 2.975146 2.641616 0.000000 0.008011 0.000000 |
| 155.9 | A″ | 0.4154 | 2.550178 2.981567 2.642936 0.000030 0.010552 0.000926 | 2.550179 2.981569 2.642939 -0.000172 0.010554 0.000502 |
| 159.4 | A′ | 0.4210 | 2.549082 2.981100 2.642349 0.000000 0.011361 0.000000 | 2.551321 2.981787 2.643278 0.000000 0.009795 0.000000 |
| 170.3 | A″ | 0.4236 | 2.550244 2.981511 2.642905 -0.000374 0.010584 0.000855 | 2.550245 2.981516 2.642908 0.000232 0.010579 0.000572 |
| 178.4 | A′ | 0.4660 | 2.550128 2.983397 2.641877 0.000000 0.010305 0.000000 | 2.550438 2.979631 2.643881 0.000000 0.010850 0.000000 |
| 183.5 | A″ | 0.4186 | 2.550279 2.981617 2.642948 -0.002181 0.010565 0.001285 | 2.550279 2.981615 2.642946 0.002039 0.010572 0.000143 |
| 187.4 | A′ | 0.4318 | 2.552235 2.980518 2.640340 0.000000 0.011263 0.000000 | 2.548161 2.982553 2.645517 0.000000 0.009906 0.000000 |
| 192.3 | A″ | 0.3410 | 2.550298 2.981610 2.642958 -0.001252 0.010601 -0.000213 | 2.550293 2.981608 2.642959 0.001109 0.010600 0.001641 |
| 199.4 | A′ | 0.4181 | 2.549449 2.980226 2.642343 0.000000 0.011926 0.000000 | 2.550786 2.982704 2.643580 0.000000 0.009274 0.000000 |
| 206.9 | A″ | 0.4864 | 2.550272 2.981645 2.643007 0.000186 0.010513 0.000237 | 2.550273 2.981650 2.643007 -0.000329 0.010505 0.001191 |
| 207.3 | A′ | 0.5323 | 2.549415 2.983519 2.642016 0.000000 0.011826 0.000000 | 2.551179 2.979980 2.643781 0.000000 0.009339 0.000000 |
| 213.2 | A′ | 0.4444 | 2.549475 2.979943 2.642859 0.000000 0.011556 0.000000 | 2.551092 2.983340 2.643132 0.000000 0.009693 0.000000 |
| 223.9 | A″ | 0.4259 | 2.550238 2.981693 2.643032 -0.000130 0.010617 0.001858 | 2.550231 2.981680 2.643029 -0.000012 0.010618 -0.000431 |
| 245.5 | A′ | 0.3652 | 2.549773 2.981968 2.643534 0.000000 0.014656 0.000000 | 2.551101 2.981630 2.642935 0.000000 0.006539 0.000000 |
| 250.4 | A″ | 0.2116 | 2.550283 2.981604 2.642960 -0.001302 0.010579 0.000299 | 2.550283 2.981604 2.642959 0.001159 0.010582 0.001128 |
| 255.0 | A′ | 0.2938 | 2.554284 2.975966 2.637575 0.000000 0.011689 0.000000 | 2.546417 2.987592 2.648646 0.000000 0.009528 0.000000 |
| 269.5 | A″ | 0.3175 | 2.550314 2.981769 2.643081 -0.000138 0.010593 0.001985 | 2.550312 2.981765 2.643080 -0.000004 0.010592 -0.000556 |
| 281.6 | A″ | 0.3304 | 2.550342 2.981744 2.643146 0.002285 0.010596 0.002028 | 2.550344 2.981743 2.643144 -0.002428 0.010598 -0.000601 |
| 282.8 | A′ | 0.3014 | 2.553909 2.988402 2.640037 0.000000 0.011450 0.000000 | 2.546828 2.975347 2.646191 0.000000 0.009698 0.000000 |
| 292.0 | A″ | 0.3067 | 2.550305 2.981714 2.643137 -0.002619 0.010594 0.001295 | 2.550304 2.981714 2.643137 0.002476 0.010595 0.000133 |
| 314.9 | A″ | 0.2814 | 2.550326 2.981729 2.643128 -0.003236 0.010603 -0.002092 | 2.550333 2.981737 2.643128 0.003093 0.010605 0.003520 |
| 319.2 | A′ | 0.4205 | 2.549644 2.989273 2.645156 0.000000 0.008443 0.000000 | 2.551409 2.974568 2.641322 0.000000 0.012844 0.000000 |
| 323.9 | A′ | 0.2961 | 2.550156 2.980971 2.642898 0.000000 0.009219 0.000000 | 2.550562 2.982333 2.643528 0.000000 0.011884 0.000000 |
| 342.0 | A″ | 0.3764 | 2.550592 2.982246 2.643107 0.001671 0.010557 -0.004445 | 2.550608 2.982268 2.643110 -0.001814 0.010552 0.005875 |
| 347.3 | A′ | 0.3100 | 2.549791 2.978594 2.637957 0.000000 0.011507 0.000000 | 2.551220 2.985390 2.648852 0.000000 0.009616 0.000000 |
| 357.0 | A′ | 0.3640 | 2.546764 2.972253 2.638475 0.000000 0.010486 0.000000 | 2.554123 2.991376 2.647767 0.000000 0.010849 0.000000 |
| 374.9 | A′ | 0.3791 | 2.547360 2.978342 2.643304 0.000000 0.012852 0.000000 | 2.553168 2.984605 2.642725 0.000000 0.008286 0.000000 |
| 392.8 | A″ | 0.3098 | 2.550553 2.982137 2.643495 -0.001370 0.010737 0.001312 | 2.550555 2.982129 2.643492 0.001226 0.010732 0.000119 |
| 403.7 | A″ | 0.4572 | 2.550821 2.981449 2.643588 0.000535 0.010522 0.000524 | 2.550823 2.981449 2.643589 -0.000676 0.010518 0.000904 |
| 417.3 | A′ | 0.4119 | 2.545123 2.965617 2.627867 0.000000 0.009631 0.000000 | 2.555127 2.995482 2.657094 0.000000 0.011444 0.000000 |
| 424.4 | A″ | 0.4558 | 2.550790 2.983939 2.644391 0.000123 0.010521 0.000409 | 2.550784 2.983927 2.644384 -0.000266 0.010532 0.001027 |
| 433.8 | A′ | 0.4051 | 2.550113 2.979242 2.645115 0.000000 0.008709 0.000000 | 2.550857 2.985145 2.641873 0.000000 0.012573 0.000000 |
| 440.5 | A″ | 0.4148 | 2.549915 2.979086 2.642350 -0.010082 0.010621 0.002175 | 2.549913 2.979080 2.642348 0.009939 0.010635 -0.000747 |
| 558.9 | A′ | 0.3095 | 2.550090 2.984141 2.644161 0.000000 0.010237 0.000000 | 2.551057 2.980551 2.642943 0.000000 0.011405 0.000000 |
| 561.4 | A″ | 0.3787 | 2.550827 2.983169 2.643960 -0.006031 0.010620 0.001861 | 2.550829 2.983166 2.643959 0.005888 0.010623 -0.000428 |
| 563.3 | A′ | 0.2895 | 2.550056 2.980799 2.647832 0.000000 0.010143 0.000000 | 2.551290 2.984758 2.639071 0.000000 0.010805 0.000000 |
| 565.2 | A″ | 0.3622 | 2.550876 2.983366 2.643783 -0.000920 0.010638 -0.006343 | 2.550867 2.983352 2.643778 0.000777 0.010646 0.007775 |
| 657.8 | A″ | 0.3445 | 2.551169 2.982978 2.643883 -0.000201 0.010619 0.001905 | 2.551167 2.982972 2.643881 0.000057 0.010626 -0.000471 |
| 669.7 | A′ | 0.3337 | 2.552782 2.987164 2.643966 0.000000 0.007622 0.000000 | 2.549536 2.978968 2.643377 0.000000 0.013517 0.000000 |
| 674.0 | A″ | 0.3402 | 2.551202 2.983571 2.643729 -0.000665 0.010621 0.000468 | 2.551207 2.983583 2.643738 0.000521 0.010619 0.000970 |
| 693.1 | A′ | 0.3304 | 2.562352 3.007202 2.659645 0.000000 0.010624 0.000000 | 2.541158 2.962127 2.629818 0.000000 0.010581 0.000000 |
| 726.6 | A′ | 0.1579 | 2.550314 2.981033 2.642782 0.000000 0.009935 0.000000 | 2.550994 2.983073 2.644450 0.000000 0.010763 0.000000 |
| 740.6 | A′ | 0.1609 | 2.551776 2.983330 2.645694 0.000000 0.011041 0.000000 | 2.549488 2.980895 2.641415 0.000000 0.010537 0.000000 |
| 756.3 | A″ | 0.1616 | 2.550763 2.982229 2.643837 0.000410 0.010277 0.000037 | 2.550760 2.982224 2.643835 -0.000554 0.010280 0.001393 |
| 766.8 | A″ | 0.1612 | 2.550735 2.982239 2.643737 0.001634 0.010834 0.001047 | 2.550742 2.982247 2.643740 -0.001777 0.010834 0.000383 |
| 916.3 | A″ | 0.3338 | 2.550864 2.983393 2.643811 0.002765 0.010619 0.001807 | 2.550861 2.983391 2.643812 -0.002909 0.010612 -0.000375 |
| 919.3 | A′ | 0.3889 | 2.570976 2.991635 2.661471 0.000000 0.011178 0.000000 | 2.531503 2.977264 2.626550 0.000000 0.009922 0.000000 |
| 923.3 | A′ | 0.3867 | 2.552952 2.981475 2.646898 0.000000 0.007377 0.000000 | 2.549605 2.988064 2.641612 0.000000 0.013703 0.000000 |
| 923.4 | A″ | 0.3339 | 2.550994 2.983337 2.643736 -0.001693 0.010557 0.000443 | 2.550997 2.983345 2.643742 0.001549 0.010556 0.000991 |
| 1164.2 | A″ | 0.1659 | 2.550688 2.981987 2.643265 0.003011 0.010658 0.005349 | 2.550682 2.981982 2.643266 -0.003154 0.010653 -0.003919 |
| 1168.9 | A′ | 0.1641 | 2.547647 2.980492 2.648300 0.000000 0.013969 0.000000 | 2.553737 2.983500 2.638138 0.000000 0.007335 0.000000 |
| 1181.1 | A″ | 0.1663 | 2.550660 2.981912 2.643270 -0.003530 0.010525 0.006136 | 2.550643 2.981886 2.643263 0.003387 0.010541 -0.004705 |
| 1185.8 | A′ | 0.1637 | 2.548215 2.980743 2.645129 0.000000 0.009262 0.000000 | 2.553074 2.983015 2.641273 0.000000 0.011704 0.000000 |
| 1310.9 | A′ | 0.1771 | 2.549371 2.978468 2.648614 0.000000 0.018467 0.000000 | 2.551553 2.984982 2.637590 0.000000 0.002698 0.000000 |
| 1311.8 | A′ | 0.1769 | 2.548653 2.982260 2.648376 0.000000 0.008084 0.000000 | 2.552326 2.981203 2.637676 0.000000 0.013168 0.000000 |
| 1315.0 | A″ | 0.2184 | 2.550648 2.981469 2.643526 -0.006258 0.010582 0.000733 | 2.550649 2.981472 2.643525 0.006115 0.010593 0.000696 |
| 1411.1 | A″ | 0.2228 | 2.551255 2.985946 2.644373 -0.001417 0.010662 0.003541 | 2.551280 2.985951 2.644367 0.001271 0.010661 -0.002084 |

So the Raman tensors, in Å²/√amu, are as follows, with one for each partner of a degenerate mode.

| cm⁻¹ | Symmetry | xx | yy | zz | yz | xz | xy |
| --- | --- | --- | --- | --- | --- | --- | --- |
| 60.3 | A′ | 0.023 | 0.136 | 0.095 | 0.000 | 0.000 | 0.000 |
| 69.0 | A″ | 0.000 | 0.000 | 0.000 | 0.014 | 0.000 | 0.052 |
| 85.2 | A′ | 0.084 | 0.111 | 0.049 | 0.000 | -0.017 | 0.000 |
| 97.8 | A″ | 0.000 | 0.000 | 0.000 | 0.033 | 0.000 | 0.002 |
| 104.6 | A″ | 0.000 | 0.000 | 0.000 | 0.030 | 0.000 | -0.062 |
| 105.1 | A′ | -0.032 | -0.055 | 0.135 | 0.000 | -0.010 | 0.000 |
| 111.0 | A″ | 0.000 | 0.000 | 0.000 | 0.072 | 0.000 | 0.036 |
| 128.8 | A″ | 0.000 | 0.000 | 0.000 | 0.005 | 0.000 | 0.043 |
| 135.1 | A′ | 0.087 | 0.077 | -0.012 | 0.000 | -0.039 | 0.000 |
| 144.0 | A″ | 0.000 | 0.000 | 0.000 | -0.058 | 0.000 | -0.046 |
| 145.2 | A′ | 0.081 | 0.274 | 0.178 | 0.000 | 0.038 | 0.000 |
| 147.2 | A″ | 0.000 | 0.000 | 0.000 | -0.053 | 0.000 | -0.014 |
| 153.7 | A′ | -0.002 | 0.352 | 0.070 | 0.000 | 0.142 | 0.000 |
| 155.9 | A″ | 0.000 | 0.000 | 0.000 | 0.006 | 0.000 | 0.013 |
| 159.4 | A′ | -0.068 | -0.021 | -0.028 | 0.000 | 0.047 | 0.000 |
| 170.3 | A″ | 0.000 | 0.000 | 0.000 | -0.018 | 0.000 | 0.009 |
| 178.4 | A′ | -0.008 | 0.103 | -0.055 | 0.000 | -0.015 | 0.000 |
| 183.5 | A″ | 0.000 | 0.000 | 0.000 | -0.129 | 0.000 | 0.035 |
| 187.4 | A′ | 0.120 | -0.060 | -0.153 | 0.000 | 0.040 | 0.000 |
| 192.3 | A″ | 0.000 | 0.000 | 0.000 | -0.088 | 0.000 | -0.069 |
| 199.4 | A′ | -0.041 | -0.076 | -0.038 | 0.000 | 0.081 | 0.000 |
| 206.9 | A″ | 0.000 | 0.000 | 0.000 | 0.014 | 0.000 | -0.025 |
| 207.3 | A′ | -0.042 | 0.085 | -0.042 | 0.000 | 0.060 | 0.000 |
| 213.2 | A′ | -0.046 | -0.098 | -0.008 | 0.000 | 0.053 | 0.000 |
| 223.9 | A″ | 0.000 | 0.000 | 0.000 | -0.004 | 0.000 | 0.069 |
| 245.5 | A′ | -0.046 | 0.012 | 0.021 | 0.000 | 0.284 | 0.000 |
| 250.4 | A″ | 0.000 | 0.000 | 0.000 | -0.148 | 0.000 | -0.050 |
| 255.0 | A′ | 0.342 | -0.505 | -0.481 | 0.000 | 0.094 | 0.000 |
| 269.5 | A″ | 0.000 | 0.000 | 0.000 | -0.005 | 0.000 | 0.102 |
| 281.6 | A″ | 0.000 | 0.000 | 0.000 | 0.182 | 0.000 | 0.102 |
| 282.8 | A′ | 0.300 | 0.553 | -0.261 | 0.000 | 0.074 | 0.000 |
| 292.0 | A″ | 0.000 | 0.000 | 0.000 | -0.212 | 0.000 | 0.048 |
| 314.9 | A″ | 0.000 | 0.000 | 0.000 | -0.287 | 0.000 | -0.255 |
| 319.2 | A′ | -0.054 | 0.446 | 0.116 | 0.000 | -0.134 | 0.000 |
| 323.9 | A′ | -0.017 | -0.059 | -0.027 | 0.000 | -0.115 | 0.000 |
| 342.0 | A″ | 0.000 | 0.000 | 0.000 | 0.118 | 0.000 | -0.350 |
| 347.3 | A′ | -0.059 | -0.280 | -0.449 | 0.000 | 0.078 | 0.000 |
| 357.0 | A′ | -0.258 | -0.670 | -0.326 | 0.000 | -0.013 | 0.000 |
| 374.9 | A′ | -0.195 | -0.211 | 0.019 | 0.000 | 0.154 | 0.000 |
| 392.8 | A″ | 0.000 | 0.000 | 0.000 | -0.107 | 0.000 | 0.049 |
| 403.7 | A″ | 0.000 | 0.000 | 0.000 | 0.034 | 0.000 | -0.011 |
| 417.3 | A′ | -0.310 | -0.925 | -0.905 | 0.000 | -0.056 | 0.000 |
| 424.4 | A″ | 0.000 | 0.000 | 0.000 | 0.011 | 0.000 | -0.017 |
| 433.8 | A′ | -0.023 | -0.186 | 0.102 | 0.000 | -0.122 | 0.000 |
| 440.5 | A″ | 0.000 | 0.000 | 0.000 | -0.616 | 0.000 | 0.090 |
| 558.9 | A′ | -0.040 | 0.148 | 0.050 | 0.000 | -0.048 | 0.000 |
| 561.4 | A″ | 0.000 | 0.000 | 0.000 | -0.402 | 0.000 | 0.077 |
| 563.3 | A′ | -0.054 | -0.174 | 0.386 | 0.000 | -0.029 | 0.000 |
| 565.2 | A″ | 0.000 | 0.000 | 0.000 | -0.060 | 0.000 | -0.497 |
| 657.8 | A″ | 0.000 | 0.000 | 0.000 | -0.010 | 0.000 | 0.088 |
| 669.7 | A′ | 0.124 | 0.313 | 0.023 | 0.000 | -0.225 | 0.000 |
| 674.0 | A″ | 0.000 | 0.000 | 0.000 | -0.044 | 0.000 | -0.019 |
| 693.1 | A′ | 0.819 | 1.741 | 1.152 | 0.000 | 0.002 | 0.000 |
| 726.6 | A′ | -0.055 | -0.165 | -0.135 | 0.000 | -0.067 | 0.000 |
| 740.6 | A′ | 0.181 | 0.193 | 0.339 | 0.000 | 0.040 | 0.000 |
| 756.3 | A″ | 0.000 | 0.000 | 0.000 | 0.076 | 0.000 | -0.107 |
| 766.8 | A″ | 0.000 | 0.000 | 0.000 | 0.270 | 0.000 | 0.053 |
| 916.3 | A″ | 0.000 | 0.000 | 0.000 | 0.217 | 0.000 | 0.083 |
| 919.3 | A′ | 1.295 | 0.472 | 1.146 | 0.000 | 0.041 | 0.000 |
| 923.3 | A′ | 0.110 | -0.217 | 0.174 | 0.000 | -0.209 | 0.000 |
| 923.4 | A″ | 0.000 | 0.000 | 0.000 | -0.124 | 0.000 | -0.021 |
| 1164.2 | A″ | 0.000 | 0.000 | 0.000 | 0.474 | 0.000 | 0.713 |
| 1168.9 | A′ | -0.474 | -0.234 | 0.790 | 0.000 | 0.516 | 0.000 |
| 1181.1 | A″ | 0.000 | 0.000 | 0.000 | -0.531 | 0.000 | 0.832 |
| 1185.8 | A′ | -0.379 | -0.177 | 0.301 | 0.000 | -0.190 | 0.000 |
| 1310.9 | A′ | -0.157 | -0.469 | 0.794 | 0.000 | 1.136 | 0.000 |
| 1311.8 | A′ | -0.265 | 0.076 | 0.772 | 0.000 | -0.367 | 0.000 |
| 1315.0 | A″ | 0.000 | 0.000 | 0.000 | -0.723 | 0.000 | 0.002 |
| 1411.1 | A″ | 0.000 | 0.000 | 0.000 | -0.154 | 0.000 | 0.322 |

## The lines of a powder

A powder sees only a tensor's mean a and its anisotropy γ, summed in squares over any partners. The activity, here for each primitive cell, is 45a² + 7γ², and the depolarisation ratio is 3γ²/(45a² + 4γ²), which is 0.75 unless the mode keeps the whole symmetry. For the strongest line, at 693 cm⁻¹ (A′), a² = 1.5306 and γ² = 0.6544 Å⁴/amu, so 45a² + 7γ² = 73.46. A line's area is the activity times (ν₀ − ν)⁴ (n + 1)/ν, where ν₀ is the laser's 18,797 cm⁻¹ and n is the mode's occupation, here 0.037 at 300 K. These modes include polar ones. Light that is sent straight back makes a wave along its own path, whose field mixes those modes and moves some of their scattering to other frequencies. So the waves were found for 300 directions, and each one's scattering was shared among the modes that it is made of, with a weight of 1/(1 + (Δ/15 cm⁻¹)⁴) for its distance Δ from each. That usually lowers a polar line's activity, and mixing can raise it. The depolarisation ratios are those of the plain tensors. For this line the activity that is seen becomes 73.43. As the share of the light that is sent straight back, this line's is 21.5 × 10⁻⁹ per cm and steradian.

| cm⁻¹ | Symmetry | a² | γ² | Activity (Å⁴/amu) | Activity seen | Depolarisation | Area (strongest = 100) | Kinetic energy and motion |
| --- | --- | --- | --- | --- | --- | --- | --- | --- |
| 60.3 | A′ | 0.0071 | 0.0099 | 0.390 | 0.336 | 0.08 | 23.2 | K 68%, O 25% |
| 69.0 | A″ | 0 | 0.0085 | 0.0598 | 0.0734 | 0.75 | 3.9 | K 62%, O 27% |
| 85.2 | A′ | 0.0066 | 0.0038 | 0.323 | 0.283 | 0.04 | 10.3 | K 82% |
| 97.8 | A″ | 0 | 0.0032 | 0.0224 | 0.0356 | 0.75 | 1.0 | K 68%, O 21% |
| 104.6 | A″ | 0 | 0.0141 | 0.0986 | 0.101 | 0.75 | 2.5 | O 58%, K 31% |
| 105.1 | A′ | 0.0003 | 0.0326 | 0.240 | 0.228 | 0.69 | 5.7 | K 61%, O 31% |
| 111.0 | A″ | 0 | 0.0194 | 0.136 | 0.134 | 0.75 | 3.0 | K 57%, O 33% |
| 128.8 | A″ | 0 | 0.0055 | 0.0387 | 0.0389 | 0.75 | 0.7 | K 83% |
| 135.1 | A′ | 0.0026 | 0.0136 | 0.211 | 0.202 | 0.24 | 3.2 | K 90% |
| 144.0 | A″ | 0 | 0.0163 | 0.114 | 0.346 | 0.75 | 4.9 | K 74% |
| 145.2 | A′ | 0.0316 | 0.0323 | 1.65 | 1.27 | 0.06 | 17.9 | K 57%, O 42% |
| 147.2 | A″ | 0 | 0.0089 | 0.0620 | 0.203 | 0.75 | 2.8 | K 84% |
| 153.7 | A′ | 0.0196 | 0.165 | 2.04 | 2.03 | 0.32 | 26.0 | K 62%, O 33% |
| 155.9 | A″ | 0 | 0.0006 | 0.0044 | 0.0383 | 0.75 | 0.5 | K 71%, O 20% |
| 159.4 | A′ | 0.0015 | 0.0087 | 0.129 | 0.105 | 0.25 | 1.3 | K 84% |
| 170.3 | A″ | 0 | 0.0012 | 0.0085 | 0.0102 | 0.75 | 0.1 | K 76% |
| 178.4 | A′ | 0.0002 | 0.0205 | 0.151 | 0.148 | 0.68 | 1.5 | K 72%, O 23% |
| 183.5 | A″ | 0 | 0.0533 | 0.373 | 0.420 | 0.75 | 4.0 | K 58%, O 34% |
| 187.4 | A′ | 0.0010 | 0.0628 | 0.483 | 0.460 | 0.64 | 4.2 | K 63%, O 32% |
| 192.3 | A″ | 0 | 0.0379 | 0.265 | 0.270 | 0.75 | 2.4 | K 45%, O 45% |
| 199.4 | A′ | 0.0026 | 0.0210 | 0.266 | 0.173 | 0.31 | 1.4 | K 61%, O 21% |
| 206.9 | A″ | 0 | 0.0024 | 0.0170 | 0.0420 | 0.75 | 0.3 | K 62%, O 27% |
| 207.3 | A′ | 0 | 0.0268 | 0.188 | 0.154 | 0.75 | 1.2 | K 49%, O 31%, Cr 16% |
| 213.2 | A′ | 0.0026 | 0.0147 | 0.218 | 0.254 | 0.25 | 1.9 | O 60%, K 27%; shifts BO₃ groups |
| 223.9 | A″ | 0 | 0.0141 | 0.0990 | 0.102 | 0.75 | 0.7 | K 42%, O 39%, Cr 16% |
| 245.5 | A′ | 0 | 0.245 | 1.72 | 1.75 | 0.75 | 10.3 | O 72% |
| 250.4 | A″ | 0 | 0.0736 | 0.515 | 0.636 | 0.75 | 3.6 | O 86%; turns BO₃ groups |
| 255.0 | A′ | 0.0461 | 0.723 | 7.14 | 6.50 | 0.44 | 36.2 | O 76% |
| 269.5 | A″ | 0 | 0.0314 | 0.219 | 0.281 | 0.75 | 1.4 | O 76%; shifts BO₃ groups |
| 281.6 | A″ | 0 | 0.130 | 0.912 | 1.90 | 0.75 | 9.1 | O 69% |
| 282.8 | A′ | 0.0389 | 0.536 | 5.51 | 5.25 | 0.41 | 24.9 | O 79% |
| 292.0 | A″ | 0 | 0.142 | 0.993 | 1.01 | 0.75 | 4.6 | O 83% |
| 314.9 | A″ | 0 | 0.442 | 3.09 | 3.06 | 0.75 | 12.3 | O 82% |
| 319.2 | A′ | 0.0288 | 0.247 | 3.03 | 3.21 | 0.32 | 12.7 | O 56%, Cr 34% |
| 323.9 | A′ | 0.0012 | 0.0410 | 0.340 | 1.01 | 0.57 | 3.9 | O 90%; turns BO₃ groups |
| 342.0 | A″ | 0 | 0.409 | 2.86 | 2.88 | 0.75 | 10.3 | O 84%; turns BO₃ groups |
| 347.3 | A′ | 0.0688 | 0.133 | 4.03 | 4.29 | 0.11 | 15.0 | O 95%; turns BO₃ groups |
| 357.0 | A′ | 0.175 | 0.147 | 8.89 | 7.47 | 0.05 | 25.0 | O 78% |
| 374.9 | A′ | 0.0166 | 0.121 | 1.59 | 2.02 | 0.29 | 6.3 | O 60%, Cr 27%; stretches Cr–O |
| 392.8 | A″ | 0 | 0.0415 | 0.291 | 0.310 | 0.75 | 0.9 | O 61%, Cr 32%; stretches Cr–O |
| 403.7 | A″ | 0 | 0.0038 | 0.0263 | 0.102 | 0.75 | 0.3 | O 48%, Cr 45%; stretches Cr–O |
| 417.3 | A′ | 0.509 | 0.376 | 25.5 | 16.0 | 0.05 | 43.0 | O 47%, Cr 44%; stretches Cr–O |
| 424.4 | A″ | 0 | 0.0013 | 0.0088 | 2.54 | 0.75 | 6.6 | O 60%, Cr 24%, B 15% |
| 433.8 | A′ | 0.0013 | 0.107 | 0.807 | 2.97 | 0.66 | 7.5 | Cr 57%, O 37%; stretches Cr–O |
| 440.5 | A″ | 0 | 1.16 | 8.13 | 3.33 | 0.75 | 8.3 | Cr 54%, O 42%; stretches Cr–O |
| 558.9 | A′ | 0.0028 | 0.0335 | 0.360 | 1.33 | 0.39 | 2.4 | O 93%; bends BO₃ groups |
| 561.4 | A″ | 0 | 0.502 | 3.51 | 3.08 | 0.75 | 5.5 | O 94%; bends BO₃ groups |
| 563.3 | A′ | 0.0027 | 0.264 | 1.97 | 2.81 | 0.67 | 5.0 | O 94%; bends BO₃ groups |
| 565.2 | A″ | 0 | 0.753 | 5.27 | 3.61 | 0.75 | 6.4 | O 95%; bends BO₃ groups |
| 657.8 | A″ | 0 | 0.0235 | 0.164 | 0.201 | 0.75 | 0.3 | O 90%; bends BO₃ groups |
| 669.7 | A′ | 0.0235 | 0.218 | 2.58 | 2.69 | 0.34 | 3.8 | O 87%; bends BO₃ groups |
| 674.0 | A″ | 0 | 0.0070 | 0.0490 | 0.0464 | 0.75 | 0.1 | O 94%; bends BO₃ groups |
| 693.1 | A′ | 1.53 | 0.654 | 73.5 | 73.4 | 0.03 | 100.0 | O 89%; bends BO₃ groups |
| 726.6 | A′ | 0.0140 | 0.0231 | 0.791 | 1.72 | 0.10 | 2.2 | B 78%, O 21%; bends BO₃ groups |
| 740.6 | A′ | 0.0566 | 0.0280 | 2.74 | 1.92 | 0.03 | 2.4 | B 75%, O 24%; bends BO₃ groups |
| 756.3 | A″ | 0 | 0.0518 | 0.363 | 0.345 | 0.75 | 0.4 | B 76%, O 23%; bends BO₃ groups |
| 766.8 | A″ | 0 | 0.227 | 1.59 | 1.57 | 0.75 | 1.9 | B 77%, O 23%; bends BO₃ groups |
| 916.3 | A″ | 0 | 0.162 | 1.13 | 1.11 | 0.75 | 1.1 | O 99%; stretches B–O symmetrically |
| 919.3 | A′ | 0.942 | 0.583 | 46.5 | 46.7 | 0.04 | 44.4 | O 99%; stretches B–O symmetrically |
| 923.3 | A′ | 0.0005 | 0.263 | 1.87 | 1.68 | 0.73 | 1.6 | O 99%; stretches B–O symmetrically |
| 923.4 | A″ | 0 | 0.0474 | 0.331 | 0.722 | 0.75 | 0.7 | O 99%; stretches B–O symmetrically |
| 1164.2 | A″ | 0 | 2.20 | 15.4 | 15.5 | 0.75 | 10.9 | B 72%, O 28%; stretches B–O out of phase |
| 1168.9 | A′ | 0.0008 | 2.15 | 15.1 | 12.2 | 0.75 | 8.6 | B 72%, O 27%; stretches B–O out of phase |
| 1181.1 | A″ | 0 | 2.92 | 20.5 | 19.9 | 0.75 | 13.8 | B 71%, O 28%; stretches B–O out of phase |
| 1185.8 | A′ | 0.0072 | 0.474 | 3.64 | 4.41 | 0.64 | 3.0 | B 73%, O 27%; stretches B–O out of phase |
| 1310.9 | A′ | 0.0031 | 5.18 | 36.4 | 36.1 | 0.74 | 21.8 | B 75%, O 25%; stretches B–O out of phase |
| 1311.8 | A′ | 0.0378 | 1.24 | 10.4 | 12.1 | 0.56 | 7.3 | B 75%, O 25%; stretches B–O out of phase |
| 1315.0 | A″ | 0 | 1.57 | 11.0 | 5.22 | 0.75 | 3.1 | B 76%, O 23%; stretches B–O out of phase |
| 1411.1 | A″ | 0 | 0.383 | 2.68 | 2.82 | 0.75 | 1.5 | B 73%, O 27%; stretches B–O out of phase |

The Raman tensors are static ones, which hold for a laser well below the crystal's electronic transitions. The laser's 2.33 eV is 1.99 eV below the smallest calculated gap. A band gap doesn't give the energies of any transitions within the d shell of Cr, which can lie below it. One near the laser's energy could change the lines' strengths.

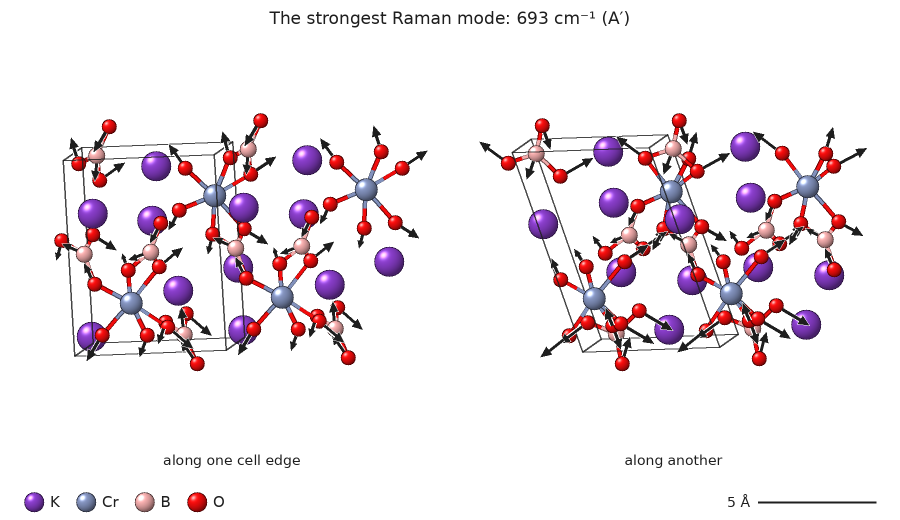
The strongest Raman mode of polymorph S2 of K3CrB2O6, at 693 cm⁻¹ (A′). Its kinetic energy and motion: O 89%; bends BO₃ groups. The arrows give the atoms' displacements, much enlarged and seen along two edges of the cell. Those under 15% of the largest are left out.

With each line a Lorentzian of 6 cm⁻¹, an assumed width, the spectrum's peaks are as follows, in % of the tallest.

| cm⁻¹ | Height |
| --- | --- |
| 60 | 23.8 |
| 68 | 7.1 |
| 85 | 11.2 |
| 105 | 9.6 |
| 136 | 6.7 |
| 145 | 27.7 |
| 154 | 29.9 |
| 184 | 7.1 |
| 187 | 7.3 |
| 199 | 3.0 |
| 207 | 2.9 |
| 213 | 3.1 |
| 224 | 1.9 |
| 246 | 15.4 |
| 255 | 38.9 |
| 270 | 5.3 |
| 282 | 34.3 |
| 291 | 8.8 |
| 316 | 18.3 |
| 319 | 19.0 |
| 343 | 16.0 |
| 347 | 20.3 |
| 357 | 27.3 |
| 375 | 7.7 |
| 393 | 2.3 |
| 417 | 44.6 |
| 434 | 11.1 |
| 440 | 10.6 |
| 563 | 14.4 |
| 670 | 5.6 |
| 693 | 100.0 |
| 726 | 3.2 |
| 740 | 3.0 |
| 756 | 0.9 |
| 767 | 2.2 |
| 919 | 45.8 |
| 1165 | 14.1 |
| 1168 | 13.0 |
| 1181 | 15.5 |
| 1311 | 29.9 |
| 1411 | 1.6 |

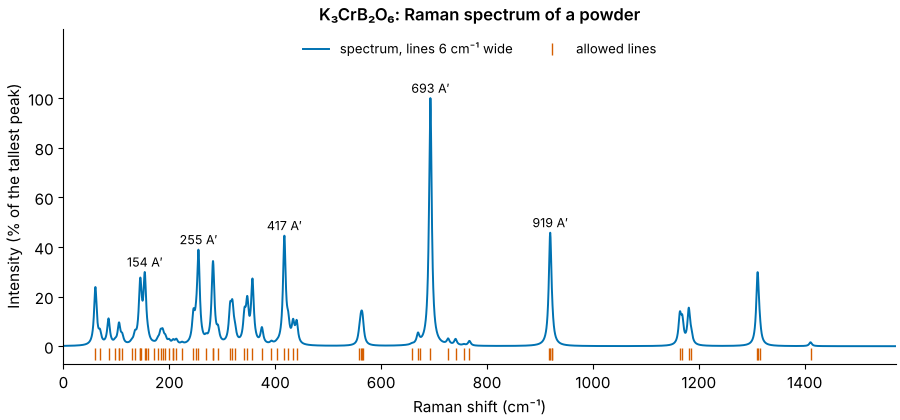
The Stokes Raman spectrum of a powder of polymorph S2 of K3CrB2O6, for a laser at 532 nm and 300 K, with resonance left out, with an assumed width of 6 cm⁻¹. The ticks mark every real line that symmetry allows.

## Error bars

Strong modes were repeated from a mesh of 4×4×3, which returned:

| cm⁻¹ | Symmetry | Q | At +Q | At −Q |
| --- | --- | --- | --- | --- |
| 693.1 | A′ | 0.3304 | 2.564258 3.008832 2.660440 0.000000 0.010416 0.000000 | 2.543079 2.963697 2.630602 0.000000 0.010394 0.000000 |
| 1310.9 | A′ | 0.1771 | 2.551235 2.980055 2.649396 0.000000 0.018314 0.000000 | 2.553499 2.986580 2.638381 0.000000 0.002456 0.000000 |

For the mode at 693 cm⁻¹ (A′), the tensor above, which is averaged over the symmetry, has a summed square of 5.028 Å⁴/amu. Times (8πQ/V)², with V = 320.71 Å³, that is 0.003371 for the change in ε∞. The repeat gives 0.003376, which differs by 1%, rounded up. For the mode at 1311 cm⁻¹ (A′), the tensor above, which is averaged over the symmetry, has a summed square of 3.459 Å⁴/amu. Times (8πQ/V)², with V = 320.71 Å³, that is 0.000666 for the change in ε∞. The repeat gives 0.000672, which differs by 1%, rounded up. The areas are uncertain by about as much.

The error bars are numerical, and rounded up. They leave out the functional's own error, which is usually the larger, and all effects of temperature.

```
Our DFT code, HSE06 with spin, ε∞ of a frozen mode: 24 atoms (Cc at rest), 3×3×2 k-points, 500 eV, 81 s (median of 138 runs) on one NVIDIA H100 GPU
Our DFT code, HSE06 with spin, ε∞ of a frozen mode, from a finer mesh: 24 atoms (Cc at rest), 4×4×3 k-points, 500 eV, 3.3 min (median of 4 runs) on one NVIDIA H100 GPU
```

## Limits

The polarisability is the static one. Widths are assumed, and overtones and longitudinal lines are left out.
